# Polymorphs under pressure: KH2Pb2AuO4, polymorph F3

DFT here is VASP in r²SCAN+rVV10.

The nominal charges in KH2Pb2AuO4 are K +1, H +1, Pb +2, Au +1 and O -2.

## The polymorphs of KH2Pb2AuO4 under pressure

Pressure favours the denser polymorph, since its free energy rises at a rate equal to its volume. All are counted from F3, which has the lowest free energy at 300 K among those calculated in DFT, though it need not have the lowest static energy. To first order, one that lies ΔF above it and differs in volume by ΔV overtakes it at P = −ΔF/ΔV, where one GPa times one Å³ is 6.2415 meV. The static energy ΔE gives a second estimate, without vibrations or the orderings' entropy.

No new runs are needed for this. A static energy is that of the polymorph's lowest state, as it was relaxed for the ranking in r²SCAN+rVV10, with no spin–orbit coupling, and a volume is the mean over its states by their shares at 300 K. The free energies are those of the polymorphs' ranking, which adds the learned potential's harmonic vibrations and the orderings' entropy to DFT's energies. A relaxation settles a volume only roughly, so a ΔV within a chosen 0.5%, here 0.08 Å³/atom, is taken to leave the crossing unresolved.

| polymorph | volume (Å³/atom) | ΔV (Å³/atom) | ΔF at 300 K (meV/atom) | static ΔE (meV/atom) | crossing at 300 K (GPa) | static crossing (GPa) |
| --- | --- | --- | --- | --- | --- | --- |
| F3 | 15.991 | 0.000 | 0.00 | 0.00 | — | — |
| S25 | 15.919 | -0.072 | +0.99 | +2.92 | unresolved | unresolved |
| F2 | 16.013 | +0.022 | +2.00 | +1.84 | unresolved | unresolved |
| S72 | 16.215 | +0.224 | +2.41 | +4.55 | none | none |
| F1 | 16.025 | +0.034 | +2.64 | +1.73 | unresolved | unresolved |
| S14 | 16.030 | +0.039 | +2.71 | +2.04 | unresolved | unresolved |
| S15 | 15.975 | -0.016 | +3.06 | +2.18 | unresolved | unresolved |
| S80 | 16.425 | +0.434 | +3.79 | +8.08 | none | none |
| S18 | 16.004 | +0.013 | +4.46 | +3.60 | unresolved | unresolved |
| S127 | 16.457 | +0.466 | +4.52 | +12.42 | none | none |
| S22 | 16.008 | +0.017 | +4.74 | +3.79 | unresolved | unresolved |
| S197 | 16.149 | +0.158 | +5.48 | +14.10 | none | none |
| S311 | 15.718 | -0.273 | +6.33 | +10.26 | 3.71 | above 4.4 |
| S241 | 16.101 | +0.110 | +6.75 | +15.34 | none | none |
| S245 | 16.974 | +0.983 | +10.70 | +18.84 | none | none |

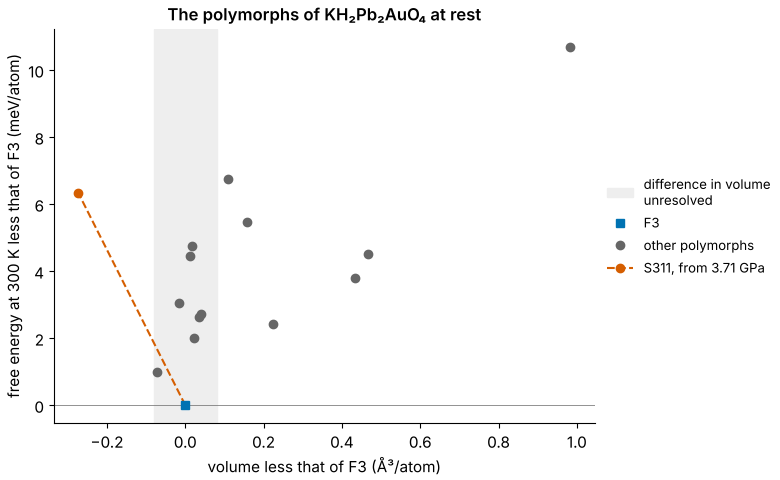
Each polymorph's free energy at 300 K against its static volume, both counted from those of F3. Pressure favours the points to the left. A dashed line leads to each polymorph that takes over, and its steepness is proportional to the pressure at which it does.

First order neglects that two polymorphs may compress differently, so it holds only at a pressure that is small beside the bulk modulus. That of F3 is 21.8 GPa, and the order is followed to a fifth of it, 4.4 GPa. At 300 K, S311 takes over from F3 at 6.33/(0.273 × 6.2415) = 3.71 GPa. Moving their difference in volume by 0.08 either way makes that 2.87 to above 4.4 GPa, and each meV per atom of error in their free energies moves it by 0.59 GPa. Allowing for a volume that is up to 0.08 Å³/atom smaller than calculated, S25 might overtake F3 below 3.71 GPa.

warning: A takeover at over about a twelfth of the bulk modulus can be far off in first order, or not happen at all. The less dense polymorph is often the softer, so the difference in volume shrinks under pressure, which no range here covers.

### How far to trust it

The thermal terms are the learned potential's and harmonic, which is poor for a polymorph with soft modes, and nothing here measures their error. The volumes are static ones at rest, so thermal expansion is left out. Only polymorphs that were calculated in DFT are compared, so a denser one that is high at rest would be missed, and so would decomposition into other compounds.
